# Local structure and the atoms' vibrations: La2Cr5O18, polymorph S2

The nominal charges in La2Cr5O18 are La +3, Cr +6 and O -2.

The phonons here are calculated in the learned interatomic potential that was used for the structure search.

Total scattering and X-ray absorption fine structure see distances between atoms, blurred by vibration. Neighbours tend to move together, so the blur is less than their separate motions would give. For two atoms joined by the unit vector d, the mean square relative displacement is σ² = d·U₁·d + d·U₂·d − 2⟨(d·u₁)(d·u₂)⟩, where U is an atom's own mean square displacement and the last term is summed over all the phonons with their phases.

## Polymorph S2

The phonons are the learned potential's, from a supercell of 2925 atoms and a mesh of 12×8×8 wave vectors. Distances are those of its static structure, with no thermal expansion.

### Near contacts

Each row is a set of contacts that symmetry makes equal, in the first shell of its two elements. Two elements are listed if their shortest distance is within 1.25 times the larger of their nearest-neighbour distances. A shell ends at the widest gap in their distances that begins within 1.35 times the shortest. σ² is in Å². The last column is the share of the two atoms' separate motion at 300 K that their moving together removes.

| Pair | Length (Å) | In the primitive cell | σ² at 20 K | σ² at 100 K | σ² at 200 K | σ² at 300 K | σ² at 450 K | σ² at 600 K | Correlation |
| --- | --- | --- | --- | --- | --- | --- | --- | --- | --- |
| Cr–O | 1.586 | 1 | 0.0014 | 0.0014 | 0.0014 | 0.0014 | 0.0015 | 0.0017 | 95% |
| Cr–O | 1.612 | 2 | 0.0014 | 0.0015 | 0.0015 | 0.0015 | 0.0016 | 0.0018 | 94% |
| Cr–O | 1.613 | 2 | 0.0014 | 0.0014 | 0.0015 | 0.0015 | 0.0016 | 0.0018 | 94% |
| Cr–O | 1.617 | 2 | 0.0015 | 0.0015 | 0.0015 | 0.0015 | 0.0016 | 0.0018 | 91% |
| Cr–O | 1.622 | 2 | 0.0015 | 0.0015 | 0.0015 | 0.0015 | 0.0017 | 0.0019 | 95% |
| Cr–O | 1.622 | 2 | 0.0015 | 0.0015 | 0.0015 | 0.0015 | 0.0017 | 0.0019 | 94% |
| Cr–O | 1.627 | 2 | 0.0015 | 0.0015 | 0.0015 | 0.0016 | 0.0017 | 0.0019 | 92% |
| Cr–O | 1.665 | 2 | 0.0016 | 0.0017 | 0.0018 | 0.0019 | 0.0023 | 0.0027 | 91% |
| Cr–O | 1.705 | 1 | 0.0018 | 0.0018 | 0.0018 | 0.0019 | 0.0022 | 0.0026 | 90% |
| Cr–O | 1.754 | 2 | 0.0019 | 0.0019 | 0.0020 | 0.0022 | 0.0026 | 0.0031 | 91% |
| Cr–O | 1.762 | 2 | 0.0020 | 0.0020 | 0.0021 | 0.0022 | 0.0026 | 0.0032 | 92% |
| La–O | 2.475 | 2 | 0.0033 | 0.0039 | 0.0054 | 0.0073 | 0.0104 | 0.0135 | 69% |
| La–O | 2.477 | 2 | 0.0032 | 0.0039 | 0.0056 | 0.0076 | 0.0107 | 0.0139 | 66% |
| La–O | 2.491 | 2 | 0.0037 | 0.0043 | 0.0059 | 0.0078 | 0.0110 | 0.0143 | 72% |
| La–O | 2.508 | 2 | 0.0040 | 0.0049 | 0.0072 | 0.0099 | 0.0142 | 0.0186 | 74% |
| La–O | 2.517 | 2 | 0.0037 | 0.0045 | 0.0066 | 0.0091 | 0.0129 | 0.0169 | 71% |
| La–O | 2.519 | 2 | 0.0033 | 0.0040 | 0.0059 | 0.0080 | 0.0113 | 0.0148 | 60% |
| La–O | 2.522 | 2 | 0.0035 | 0.0042 | 0.0061 | 0.0084 | 0.0119 | 0.0155 | 63% |
| La–O | 2.540 | 2 | 0.0035 | 0.0043 | 0.0064 | 0.0087 | 0.0124 | 0.0163 | 62% |
| La–O | 3.021 | 2 | 0.0127 | 0.0366 | 0.0698 | 0.1037 | 0.1548 | 0.2060 | −38% |

Where a shell is narrow, a measurement sees its thermal σ² and the static variance of its lengths added together. By kind, and split at any gap of over 0.2 Å, these are:

| Pair | Contacts in the primitive cell | Mean length (Å) | Static variance (Å²) | Thermal σ² at 20 K (Å²) | At 300 K | Range of lengths (Å) | Range of σ² at 300 K |
| --- | --- | --- | --- | --- | --- | --- | --- |
| Cr–O | 20 | 1.654 | 0.0033 | 0.0016 | 0.0017 | 1.586 to 1.762 | 0.0014 to 0.0022 |
| La–O from 2.48 Å | 16 | 2.506 | 0.0005 | 0.0035 | 0.0083 | 2.475 to 2.540 | 0.0073 to 0.0099 |
| La–O from 3.02 Å | 2 | 3.021 | 0.0000 | 0.0127 | 0.1037 | 3.021 to 3.021 | 0.1037 to 0.1037 |

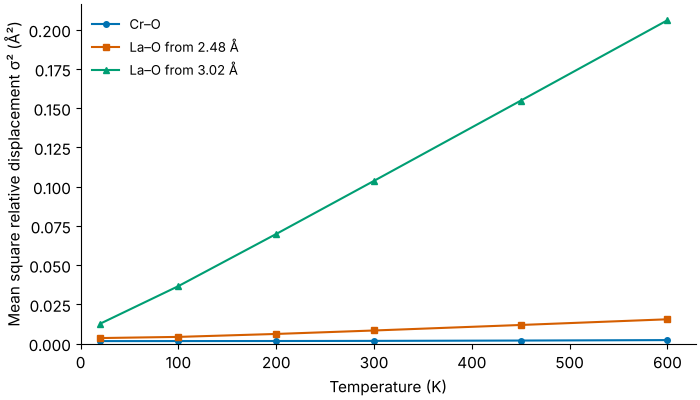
The mean σ² of each kind of near contact in S2. A stiff bond has a small value that rises slowly.

### Pair distribution

Every pair within 13.5 Å adds a Gaussian of variance σ² at its distance. With ρᵢⱼ(r) the pairs of two elements per Å and per atom, each counted from both of its atoms, ρ the atoms per Å³ and w an element's weight, G(r) = Σ wᵢ·wⱼ·ρᵢⱼ(r)/(⟨w⟩²·r) − 4πr·ρ. Here ρ = 1/15.272. For X-rays w is taken as the atomic number, and for neutrons it is the natural element's scattering length in pymatgen's table. At 300 K, in 1/Å²:

| r (Å) | X-rays | neutrons |
| --- | --- | --- |
| 1.20 | −0.99 | −0.99 |
| 1.30 | −1.07 | −1.07 |
| 1.40 | −1.15 | −1.15 |
| 1.50 | −1.14 | −1.16 |
| 1.60 | 3.96 | 2.96 |
| 1.70 | 0.68 | 0.28 |
| 1.80 | −0.59 | −0.76 |
| 1.90 | −1.55 | −1.55 |
| 2.00 | −1.64 | −1.64 |
| 2.10 | −1.72 | −1.73 |
| 2.20 | −1.78 | −1.79 |
| 2.30 | −1.46 | −1.55 |
| 2.40 | 0.48 | −0.02 |
| 2.50 | 2.47 | 1.91 |
| 2.60 | 1.26 | 3.11 |
| 2.70 | −0.29 | 3.51 |
| 2.80 | −1.13 | 1.79 |
| 2.90 | −1.58 | 0.34 |
| 3.00 | −1.78 | −0.37 |
| 3.10 | −1.59 | −0.74 |
| 3.20 | −0.82 | −0.78 |
| 3.30 | −0.50 | −0.62 |
| 3.40 | −0.54 | −0.49 |
| 3.50 | −0.98 | −0.58 |
| 3.60 | −1.32 | −0.77 |
| 3.70 | −0.88 | −0.79 |
| 3.80 | 0.90 | −0.51 |
| 3.90 | 3.77 | −0.04 |
| 4.00 | 4.83 | 0.06 |
| 4.10 | 1.65 | −0.58 |
| 4.20 | −0.71 | −0.97 |
| 4.30 | −0.74 | −0.68 |
| 4.40 | −0.22 | −0.07 |
| 4.50 | 0.03 | 0.38 |
| 4.60 | 0.09 | 0.68 |
| 4.70 | 0.30 | 0.81 |
| 4.80 | 0.52 | 0.67 |
| 4.90 | 0.27 | 0.48 |
| 5.00 | 0.32 | 0.67 |
| 5.10 | 0.85 | 1.12 |
| 5.20 | 0.68 | 1.16 |
| 5.30 | −0.36 | 0.67 |
| 5.40 | −1.21 | 0.16 |
| 5.50 | −1.18 | −0.10 |
| 5.60 | −0.75 | −0.26 |
| 5.70 | −0.96 | −0.56 |
| 5.80 | −1.49 | −0.81 |
| 5.90 | −1.61 | −0.80 |
| 6.00 | −1.48 | −0.68 |
| 6.10 | −1.24 | −0.62 |
| 6.20 | −0.50 | −0.57 |
| 6.30 | 0.66 | −0.43 |
| 6.40 | 1.40 | −0.25 |
| 6.50 | 1.93 | 0.03 |
| 6.60 | 2.21 | 0.35 |
| 6.70 | 1.40 | 0.47 |
| 6.80 | 0.20 | 0.44 |
| 6.90 | −0.24 | 0.45 |
| 7.00 | 0.14 | 0.51 |
| 7.10 | 0.29 | 0.41 |
| 7.20 | −0.33 | 0.13 |
| 7.30 | −1.04 | −0.12 |
| 7.40 | −1.11 | −0.24 |
| 7.50 | −0.54 | −0.28 |
| 7.60 | 0.38 | −0.21 |
| 7.70 | 1.03 | −0.11 |
| 7.80 | 0.91 | −0.10 |
| 7.90 | 0.39 | −0.15 |
| 8.00 | −0.15 | −0.22 |

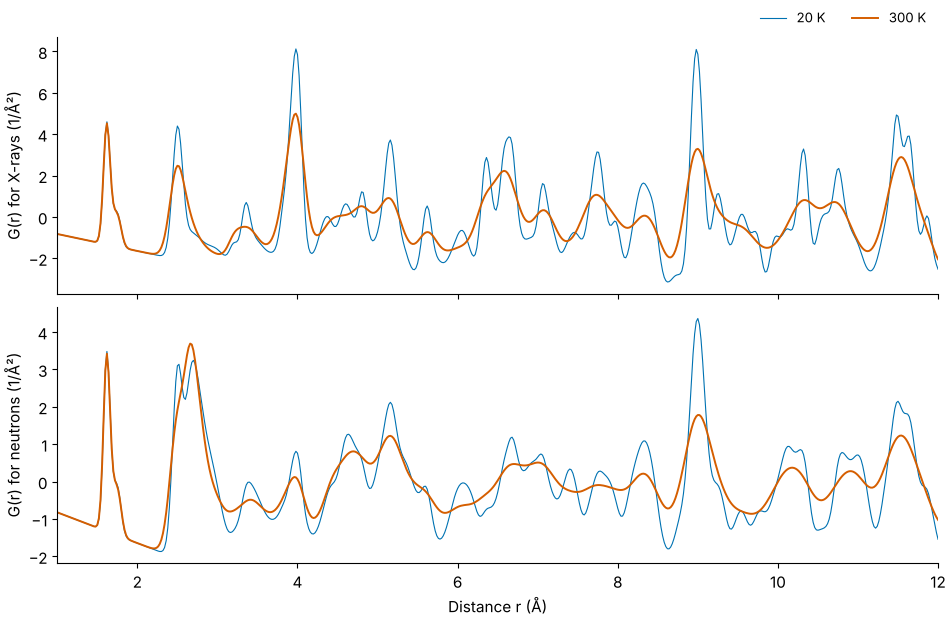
The reduced pair distribution function of S2 at 20 and 300 K, weighted for X-rays and for neutrons. The peaks' widths come from harmonic vibration alone, with no instrument's blur.

### Kinetic energies and isotopes

An atom's kinetic energy K is half of its share of every mode's energy, and its mean force constant is its mass times its mean square angular frequency. K exceeds the classical 3kT/2 by an amount that, when hot, goes as the force constant over the mass, so among one element's sites the stiffest draws the heavy isotopes most. Modes too soft to count elsewhere are given their classical energy here. For a nominal isotope one unit heavier than the element's mean mass m, whether or not it has one, ln β = (K/kT − 3/2)/(m + 1), to first order in the mass. For the first site below at 300 K that is (55.094/25.852 − 1.5)/(16.00 + 1) = 37.13×10⁻³. Between two phases at equilibrium the difference of their 1000 ln β is the vibrational part of the fractionation, per thousand. In the heaviest elements the nucleus's size matters more.

| Element | Atoms | Nearest neighbour (Å) | K at 20 K (meV) | K at 300 K | K at 600 K | Force constant (N/m) | 1000 ln β at 300 K | At 600 K |
| --- | --- | --- | --- | --- | --- | --- | --- | --- |
| O | 2 | 1.627 | 38.507 | 55.094 | 87.021 | 256 | 37.13 | 10.77 |
| O | 2 | 1.617 | 39.511 | 55.780 | 87.470 | 269 | 38.69 | 11.28 |
| O | 2 | 1.665 | 37.462 | 54.069 | 86.276 | 234 | 34.79 | 9.92 |
| O | 2 | 1.622 | 38.872 | 55.472 | 87.265 | 263 | 37.99 | 11.05 |
| O | 2 | 1.622 | 38.896 | 55.595 | 87.355 | 266 | 38.27 | 11.15 |
| O | 1 | 1.586 | 39.250 | 56.440 | 88.004 | 286 | 40.19 | 11.89 |
| O | 2 | 1.612 | 39.587 | 55.922 | 87.578 | 272 | 39.01 | 11.40 |
| O | 2 | 1.613 | 39.983 | 56.154 | 87.715 | 276 | 39.54 | 11.56 |
| O | 1 | 1.762 | 41.583 | 55.902 | 87.170 | 256 | 38.97 | 10.94 |
| O | 1 | 1.754 | 41.347 | 55.979 | 87.277 | 259 | 39.14 | 11.06 |
| O | 1 | 1.705 | 40.626 | 54.631 | 86.373 | 233 | 36.07 | 10.03 |
| Cr | 2 | 1.612 | 39.823 | 56.759 | 88.058 | 926 | 13.12 | 3.83 |
| Cr | 2 | 1.613 | 40.322 | 56.973 | 88.191 | 938 | 13.28 | 3.88 |
| Cr | 1 | 1.586 | 40.210 | 57.156 | 88.281 | 945 | 13.41 | 3.91 |
| La | 2 | 2.475 | 11.553 | 40.231 | 78.298 | 165 | 0.40 | 0.10 |

## Limits

As a test, six supercells were drawn from the harmonic phonons' own distribution of displacements, with zero-point motion. This is the rms force that the harmonic constants miss in them, as a share of the whole, at the first of 100, 300 and 600 K where it passes 40%. The test's supercell is smaller than the phonons', and has harmonic constants of its own. A large share need not shift an element's mean frequency much.

| T (K) | All atoms of S2 | O | Cr | La |
| --- | --- | --- | --- | --- |
| 600 | 48% | 55% | 37% | 51% |

The motion is harmonic, so the peaks are symmetric. These values have no error bar of their own. With the force constants interpolated between the supercell's own wave vectors, S2 has imaginary modes down to 0.64i THz, which are left out of any sum that meets them. At q = (0, 0, −1/2) in the conventional cell's reciprocal axes, interpolation gives 0.64i THz, and a supercell that holds that wave vector gives 0.60i THz. So the structure may distort when cold, and values that hang on the lowest modes are unsure. In S2 48% of the rms force at 600 K isn't harmonic, so its values at that temperature and above are rough. No separate long-range electric term is added to the phonons, so the splitting of longitudinal from transverse optical modes is missing at Γ and rough near it.
